# Adsorption of small molecules: CoSn4S2N2O12, polymorph S6

The nominal charges in CoSn4S2N2O12 are Co +2, Sn +4, S +6, N -3 and O -2.

## Set-up

The slabs are cut from polymorph S6, as DFT relaxed it. Its indices are those of the surface energies.

The adsorption energy is E = E_both − E_slab − E_molecule, which is negative where the molecule binds. It bears on how the crystal takes to air, and on its use as a sensor or a catalyst.

The face is (001), on its best cut. It is the upper side of the (001) slab, whose other side differs and isn't searched. It is in a slab of 84 atoms whose surface cell is 9.35 by 6.42 Å at 90.0°, with one molecule in it. The sites are searched in PET-MAD, an open machine-learned potential trained on r²SCAN, with the D3 dispersion correction added. D3 alone treats Co as Cu. In each try the molecule is turned at random, lowered at a random place until it touches, and relaxed together with 16 of the slab's atoms. Those over 4 Å under the top are held. So are the magnetic atoms and their nearest neighbours, out to 1.15 times each one's shortest distance, where PET-OMat had relaxed them, since PET-MAD has no spin. Any binding to them is therefore unsure, in either direction. Water is also started split, as OH and H. A molecule counts as split if its own bonds have changed. After each try the molecule is taken away and the face relaxed again. If that lies over 0.05 eV under the clean face, the molecule has also set off a change of the face, and E_slab is the changed face's energy. A try doesn't count if it gains over 6 eV, if it only swaps an H with the slab, or if the molecule or a piece of it ends over 4.5 Å from the slab.

## The search

PET-MAD returned −590.3743 eV for the clean slab, and the following for the molecules alone.

| Molecule | Energy (eV) | Bonds (Å) |
| --- | --- | --- |
| H₂O | −15.3019 | O–H 0.96, O–H 0.96 |
| CO₂ | −24.7570 | C–O 1.16, C–O 1.16 |
| CO | −16.0395 | O–C 1.13 |
| NH₃ | −20.7768 | N–H 1.01, N–H 1.01, N–H 1.01 |

### H₂O

The contacts are the shortest distance from each of the molecule's elements to the slab, and name the molecule's atom first. The height is its mean above the face's outermost atom.

| Started | Ended | Energy (eV) | E_slab (eV) | Adsorption energy (eV) | Its bonds (Å) | Closest contacts (Å) | Height (Å) | Face's largest move (Å) | Counts |
| --- | --- | --- | --- | --- | --- | --- | --- | --- | --- |
| whole | whole | −606.1553 | −590.3743 | −0.479 | O–H 0.96, O–H 0.96 | H–O 1.95, O–S 2.83 | 0.78 | 0.57 | yes |
| whole | whole | −606.1548 | −590.3743 | −0.479 | O–H 0.96, O–H 0.96 | H–O 1.98, O–S 2.85 | 0.82 | 0.55 | yes |
| whole | whole | −606.1485 | −590.3743 | −0.472 | O–H 0.96, O–H 0.97 | H–O 2.07, O–S 2.65 | 1.61 | 0.22 | yes |
| whole | whole | −606.1476 | −590.3743 | −0.471 | O–H 0.96, O–H 0.97 | H–O 2.08, O–S 2.66 | 1.59 | 0.17 | yes |
| whole | whole | −606.1452 | −590.3743 | −0.469 | O–H 0.96, O–H 0.97 | H–O 2.07, O–S 2.68 | 1.57 | 0.23 | yes |
| split | whole | −606.1441 | −590.3743 | −0.468 | O–H 0.96, O–H 0.97 | H–O 1.99, O–S 2.65 | 1.18 | 0.51 | yes |
| whole | whole | −606.1435 | −590.3743 | −0.467 | O–H 0.96, O–H 0.97 | H–O 2.10, O–S 2.64 | 1.58 | 0.17 | yes |
| whole | whole | −606.1423 | −590.3743 | −0.466 | O–H 0.96, O–H 0.97 | H–O 2.01, O–S 2.66 | 1.57 | 0.23 | yes |
| whole | whole | −606.1394 | −590.3743 | −0.463 | O–H 0.96, O–H 0.97 | H–O 2.06, O–S 2.67 | 1.45 | 0.33 | yes |
| whole | whole | −606.1313 | −590.3743 | −0.455 | O–H 0.96, O–H 0.96 | H–O 2.39, O–S 2.91 | 0.88 | 0.33 | yes |
| whole | whole | −606.1173 | −590.3743 | −0.441 | O–H 0.96, O–H 0.96 | H–O 2.46, O–S 3.05 | 0.87 | 0.62 | yes |
| whole | whole | −606.0465 | −590.3743 | −0.370 | O–H 0.96, O–H 0.96 | H–O 2.29, O–O 3.25 | 2.28 | 0.33 | yes |
| whole | whole | −606.0401 | −590.3743 | −0.364 | O–H 0.96, O–H 0.96 | H–O 2.38, O–O 3.33 | 2.36 | 0.19 | yes |
| whole | whole | −606.0396 | −590.3743 | −0.363 | O–H 0.96, O–H 0.96 | H–O 2.33, O–O 3.28 | 2.12 | 0.22 | yes |
| split | whole | −606.0384 | −590.3743 | −0.362 | O–H 0.96, O–H 0.96 | H–O 2.30, O–O 3.26 | 2.40 | 0.16 | yes |
| whole | whole | −605.9834 | −590.3743 | −0.307 | O–H 0.96, O–H 0.96 | H–O 2.16, O–O 2.98 | 2.39 | 0.11 | yes |
| split | split | −605.8966 | −590.3743 | −0.220 | O–H 0.98 | H–O 0.97, O–S 1.63 | 0.41 | 0.63 | yes |
| split | split | −605.7751 | −590.3743 | −0.099 | O–H 1.03 | H–O 0.98, O–S 1.56 | −2.24 | 2.52 | yes, though still falling |
| split | split | −605.7509 | −590.3743 | −0.075 | none | H–O 1.01, O–S 1.44 | −1.66 | 1.22 | yes |
| split | whole | −605.6938 | −590.3743 | −0.018 | O–H 0.97, O–H 1.03 | H–O 1.42, O–Sn 2.09 | −2.26 | 2.10 | yes |
| split | split | −605.6179 | −590.3743 | 0.058 | O–H 0.98 | H–O 0.97, O–S 1.63 | −1.32 | 1.72 | yes |
| split | split | −605.3831 | −590.3743 | 0.293 | O–H 0.97 | H–O 0.99, O–S 1.66 | −1.84 | 2.07 | yes |
| split | split | −604.7453 | −590.3743 | 0.931 | O–H 1.00 | H–O 1.00, O–S 1.57 | −0.44 | 0.57 | yes |
| split | split | −604.5737 | −590.3743 | 1.103 | O–H 1.02 | H–O 1.05, O–S 1.52 | −0.87 | 1.23 | yes |
| split | split | −604.3327 | −590.3743 | 1.344 | O–H 0.97 | H–S 1.35, O–S 1.65 | −0.75 | 1.07 | yes |
| split | split | −604.1735 | −590.3743 | 1.503 | O–H 0.97 | H–S 1.35, O–S 1.64 | 0.35 | 0.47 | yes |
| split | split | −604.1594 | −590.3743 | 1.517 | O–H 0.98 | H–S 1.35, O–S 1.64 | 0.30 | 0.56 | yes |
| split | split | −604.1491 | −590.3743 | 1.527 | O–H 0.97 | H–O 0.98, O–S 1.66 | 0.41 | 0.49 | yes |

### CO₂

| Started | Ended | Energy (eV) | E_slab (eV) | Adsorption energy (eV) | Its bonds (Å) | Closest contacts (Å) | Height (Å) | Face's largest move (Å) | Counts |
| --- | --- | --- | --- | --- | --- | --- | --- | --- | --- |
| whole | whole | −615.6074 | −590.3743 | −0.476 | C–O 1.16, C–O 1.16 | C–O 2.86, O–O 2.98 | 1.77 | 0.27 | yes |
| whole | whole | −615.5879 | −590.3743 | −0.457 | C–O 1.16, C–O 1.16 | C–O 2.95, O–O 3.00 | 1.85 | 0.25 | yes, though still falling |
| whole | whole | −615.5657 | −590.3743 | −0.434 | C–O 1.16, C–O 1.16 | O–O 3.04, C–O 3.18 | 1.98 | 0.44 | yes |
| whole | whole | −615.5339 | −590.3743 | −0.403 | C–O 1.16, C–O 1.16 | C–O 3.02, O–S 3.19 | 2.65 | 0.20 | yes |
| whole | whole | −615.5314 | −590.3743 | −0.400 | C–O 1.16, C–O 1.16 | C–O 3.17, O–S 3.25 | 2.74 | 0.14 | yes |
| whole | whole | −615.5276 | −590.3743 | −0.396 | C–O 1.16, C–O 1.16 | C–O 2.95, O–O 3.08 | 2.06 | 0.27 | yes |
| whole | whole | −615.5254 | −590.3743 | −0.394 | C–O 1.16, C–O 1.16 | O–S 3.12, C–O 3.14 | 1.91 | 0.24 | yes |
| whole | whole | −615.5215 | −590.3743 | −0.390 | C–O 1.16, C–O 1.16 | O–S 3.04, C–O 3.26 | 1.99 | 0.18 | yes |
| whole | whole | −615.4996 | −590.3743 | −0.368 | C–O 1.16, C–O 1.16 | C–O 3.05, O–O 3.19 | 2.69 | 0.12 | yes |
| whole | whole | −615.4986 | −590.3743 | −0.367 | C–O 1.16, C–O 1.16 | O–O 3.06, C–O 3.20 | 2.56 | 0.13 | yes |
| whole | whole | −615.4847 | −590.3743 | −0.353 | C–O 1.16, C–O 1.16 | O–S 3.09, C–O 3.24 | 3.17 | 0.12 | yes |
| whole | whole | −615.4788 | −590.3743 | −0.348 | C–O 1.16, C–O 1.16 | O–S 3.08, C–O 3.36 | 2.95 | 0.20 | yes |
| whole | whole | −615.4665 | −590.3743 | −0.335 | C–O 1.16, C–O 1.16 | O–S 2.98, C–O 3.10 | 2.40 | 0.17 | yes |
| whole | whole | −615.4402 | −590.3743 | −0.309 | C–O 1.16, C–O 1.16 | C–O 2.89, O–O 3.07 | 2.57 | 0.21 | yes |

### CO

| Started | Ended | Energy (eV) | E_slab (eV) | Adsorption energy (eV) | Its bonds (Å) | Closest contacts (Å) | Height (Å) | Face's largest move (Å) | Counts |
| --- | --- | --- | --- | --- | --- | --- | --- | --- | --- |
| whole | whole | −606.6932 | −590.3743 | −0.279 | O–C 1.12 | C–O 3.02, O–O 3.37 | 1.82 | 0.25 | yes |
| whole | whole | −606.6476 | −590.3743 | −0.234 | O–C 1.12 | O–S 3.30, C–S 3.48 | 2.74 | 0.15 | yes |
| whole | whole | −606.6392 | −590.3743 | −0.225 | O–C 1.12 | C–O 3.34, O–O 3.79 | 3.14 | 0.13 | yes |
| whole | whole | −606.6387 | −590.3743 | −0.225 | O–C 1.12 | C–O 3.28, O–S 3.36 | 2.62 | 0.19 | yes |
| whole | whole | −606.6334 | −590.3743 | −0.220 | O–C 1.12 | C–O 3.27, O–S 3.35 | 2.58 | 0.11 | yes |
| whole | whole | −606.6315 | −590.3743 | −0.218 | O–C 1.12 | O–O 3.11, C–O 3.36 | 1.78 | 0.19 | yes |
| whole | whole | −606.6289 | −590.3743 | −0.215 | O–C 1.12 | O–O 3.07, C–O 3.43 | 1.77 | 0.26 | yes |
| whole | whole | −606.6160 | −590.3743 | −0.202 | O–C 1.12 | C–O 3.12, O–O 3.12 | 2.65 | 0.08 | yes |
| whole | whole | −606.6142 | −590.3743 | −0.200 | O–C 1.12 | C–O 3.26, O–S 3.27 | 2.47 | 0.16 | yes |
| whole | whole | −606.6118 | −590.3743 | −0.198 | O–C 1.12 | C–O 3.27, O–O 3.39 | 2.37 | 0.18 | yes |
| whole | whole | −606.5907 | −590.3743 | −0.177 | O–C 1.12 | O–O 3.30, C–O 3.31 | 2.20 | 0.35 | yes |
| whole | whole | −606.5843 | −590.3743 | −0.171 | O–C 1.12 | C–O 3.06, O–O 3.13 | 2.59 | 0.15 | yes |
| whole | whole | −606.5690 | −590.3743 | −0.155 | O–C 1.12 | O–S 3.24, C–O 3.29 | 3.09 | 0.09 | yes |
| whole | whole | −606.5568 | −590.3743 | −0.143 | O–C 1.13 | C–O 3.26, O–O 3.49 | 2.58 | 0.13 | yes |

### NH₃

| Started | Ended | Energy (eV) | E_slab (eV) | Adsorption energy (eV) | Its bonds (Å) | Closest contacts (Å) | Height (Å) | Face's largest move (Å) | Counts |
| --- | --- | --- | --- | --- | --- | --- | --- | --- | --- |
| whole | whole | −611.8373 | −590.3743 | −0.686 | N–H 1.01, N–H 1.01, N–H 1.01 | H–O 2.11, N–S 2.40 | 0.40 | 1.74 | yes |
| whole | whole | −611.8269 | −590.3743 | −0.676 | N–H 1.01, N–H 1.01, N–H 1.02 | H–O 2.13, N–S 2.32 | 1.48 | 0.27 | yes |
| whole | whole | −611.8261 | −590.3743 | −0.675 | N–H 1.01, N–H 1.01, N–H 1.01 | H–O 2.25, N–S 2.33 | 1.63 | 0.18 | yes |
| whole | whole | −611.8242 | −590.3743 | −0.673 | N–H 1.01, N–H 1.01, N–H 1.01 | H–O 2.19, N–S 2.33 | 1.51 | 0.27 | yes |
| whole | whole | −611.8209 | −590.3743 | −0.670 | N–H 1.01, N–H 1.01, N–H 1.01 | H–O 2.14, N–S 2.32 | 0.92 | 0.92 | yes |
| whole | whole | −611.8204 | −590.3743 | −0.669 | N–H 1.01, N–H 1.01, N–H 1.01 | H–O 2.14, N–S 2.42 | 0.15 | 1.98 | yes |
| whole | whole | −611.8156 | −590.3743 | −0.664 | N–H 1.01, N–H 1.01, N–H 1.02 | H–O 2.11, N–S 2.35 | 1.30 | 0.51 | yes |
| whole | whole | −611.7319 | −590.3743 | −0.581 | N–H 1.01, N–H 1.01, N–H 1.01 | H–O 2.05, N–S 2.68 | 0.71 | 0.56 | yes |
| whole | whole | −611.7296 | −590.3743 | −0.578 | N–H 1.01, N–H 1.01, N–H 1.01 | H–O 2.15, N–S 2.67 | 0.71 | 0.60 | yes |
| whole | whole | −611.5648 | −590.3743 | −0.414 | N–H 1.01, N–H 1.01, N–H 1.01 | H–O 2.74, N–O 3.58 | 2.86 | 0.15 | yes |
| whole | whole | −611.5524 | −590.3743 | −0.401 | N–H 1.01, N–H 1.01, N–H 1.01 | H–O 2.76, N–O 3.54 | 2.74 | 0.31 | yes |
| whole | whole | −611.5162 | −590.3743 | −0.365 | N–H 1.01, N–H 1.01, N–H 1.01 | H–O 2.90, N–O 3.63 | 2.66 | 0.11 | yes |
| whole | whole | −611.5129 | −590.3743 | −0.362 | N–H 1.01, N–H 1.01, N–H 1.01 | H–O 2.53, N–O 3.53 | 3.06 | 0.24 | yes |
| whole | whole | −611.4991 | −590.3743 | −0.348 | N–H 1.01, N–H 1.01, N–H 1.01 | H–O 2.51, N–O 3.17 | 2.50 | 0.20 | yes |

For the most strongly bound try, NH₃, E = −611.8373 − (−590.3743) − (−20.7768) = −0.686 eV. The whole search took 11 minutes on a machine with 60 CPU cores.

## Result

| Molecule | PET-MAD (eV) | Closest contacts (Å) |
| --- | --- | --- |
| NH₃ | −0.69 | H–O 2.11, N–S 2.40 |
| H₂O | −0.48 | H–O 1.95, O–S 2.83 |
| CO₂ | −0.48 | C–O 2.86, O–O 2.98 |
| CO | −0.28 | C–O 3.02, O–O 3.37 |
| H₂O, split | −0.22 | H–O 0.97, O–S 1.63 |

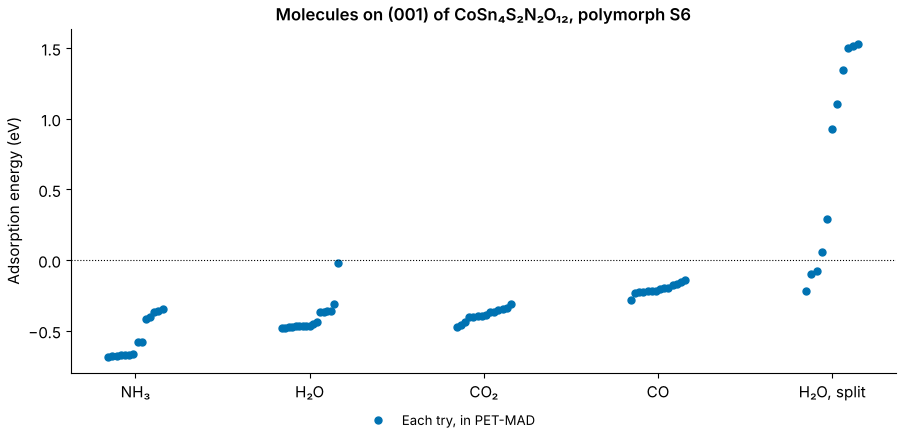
The adsorption energy at the end of each try that counts. Below zero the molecule is bound.

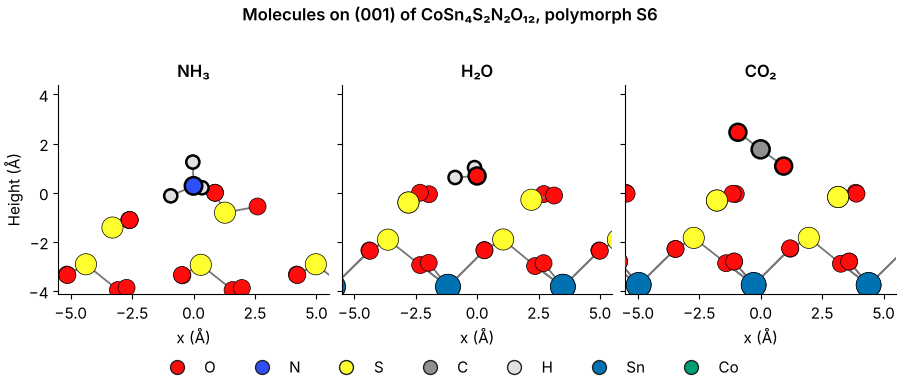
The geometries of the most strongly bound molecules in PET-MAD, seen along y, with a slice of the slab 7.2 Å deep. The molecule's atoms have heavy outlines and are drawn in front, and heights are from the face's outermost atom, which can lie outside the slice.

## Limits

These are static energies at 0 K for one molecule in each cell, with no zero-point energy or entropy. No barrier to splitting was calculated, and a search from random starts can miss the lowest site. Molecules with a spin, such as O₂, were left out, as PET-MAD has none. CO₂ was only started straight, and its lowest try stayed nearly so. Bent and bonded to the face, it might bind far more strongly. Under NH₃ an atom of the face moves 1.7 Å. No try has a value in DFT, so these have no error bar.

## Warnings and later runs

These are from the report's output for this calculation, and apply here too.

PET-MAD usually overbinds CO₂. On other faces, DFT bound it more weakly in 95% of 257 checks, by a median of 0.15 eV, or 28%.
